# Growing a film: the amorphous limit and substrates: Mn2NiHgO6, polymorph S2

The nominal charges in Mn2NiHgO6 are Mn +4, Ni +2, Hg +2 and O -2.

Five copies of S1, of 100 atoms each, were melted in the learned potential at 2500 K, which is superheated and no melting point, and held there for 8 ps. Each liquid was relaxed as it stood, and also cooled from 1875 to 500 K at 43 K/ps and then relaxed.

To melt it, the crystal was expanded and heated in steps. The slowest element's mean square displacement in each step, as the median of the five, and then in each held liquid over its second half:
```
1200 K  0.18 Å²
1600 K  0.34 Å²
2000 K  1.06 Å²
2500 K  4.31 Å²
in the liquids: 10.3 11.5 10.5 10.0 9.6 Å²
```

Energies in meV/atom at 0 K. Strongest Bragg peak (S1 has 0.75; above 0.5 not counted as a glass). Share of the nominal anions bonded to another one.
```
melt  quench   E - E(S1)  V/V(S1)  Bragg peak  paired anions
   1  at once     +261.7     1.12        0.21           0.07
   2  at once     +239.2     1.11        0.18           0.07
   3  at once     +279.2     1.15        0.24           0.13
   4  at once     +258.7     1.12        0.13           0.07
   5  at once     +258.9     1.15        0.14           0.10
   1  cooled      +186.0     1.19        0.40           0.07
   2  cooled      +178.5     1.14        0.21           0.07
   3  cooled      +195.7     1.18        0.14           0.07
   4  cooled      +203.3     1.16        0.21           0.03
   5  cooled      +195.7     1.21        0.20           0.07
at once: 5 glasses, lowest +239.2, mean +259.5, standard deviation 14.2
cooled: 5 glasses, lowest +178.5, mean +191.8, standard deviation 9.7
```

The samples are small and were cooled in picoseconds, so a real amorphous film would lie lower, and the limit is an upper bound. The standard deviation is between melts, and leaves out the error of the potential. Only lattices were compared, with nothing calculated of the interface or of reactions at it. Matches in large cells often arise by chance. The glasses have more bonds between anions than the crystal, so they aren't quite the same compound in another arrangement.

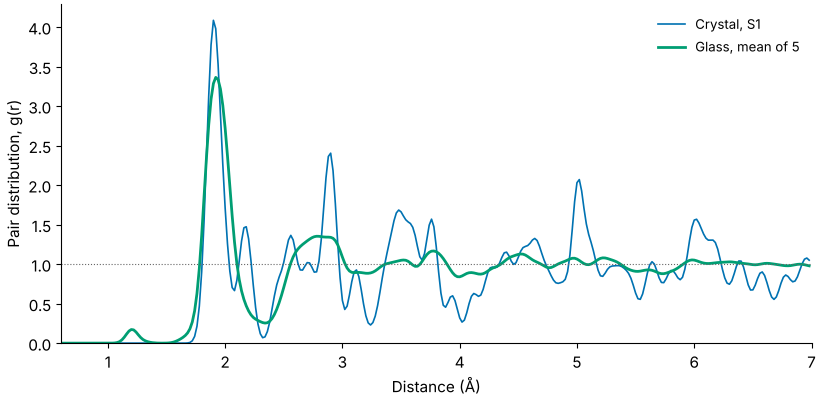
The pair distribution of all atoms in S1 and in the cooled glasses, broadened by 0.05 Å.

Each close polymorph's matches follow. Planes are indexed in the conventional cell on the first line, and a positive strain stretches the film.

```
S2: R-3c, a b c 4.998 4.998 58.257, angles 90.0 90.0 120.0, from DFT
substrate  face        film plane  cells, film:substrate  area (Å²)  film's strains (%)
Au         (1 1 1)     (0 0 1)                       1:3       21.9  +0.54 +0.54
Cu         (1 1 1)     (0 0 1)                       1:4       22.0  +0.75 +0.75
LiNbO3     (0 0 0 1)   (0 0 1)                       1:1       22.7  +2.34 +2.34
MgO        (1 1 1)     (0 0 1)                       1:3       22.8  +2.58 +2.58
Al2O3      (1 1 -2 0)  (0 1 5)                       1:3      106.6  +2.86 +0.11
substrates that match: 5 of 29
```

```
S1: R-3, a b c 5.010 5.010 29.005, angles 90.0 90.0 120.0, from DFT
substrate  face        film plane  cells, film:substrate  area (Å²)  film's strains (%)
Au         (1 1 1)     (0 0 1)                       1:3       21.9  +0.31 +0.31
Cu         (1 1 1)     (0 0 1)                       1:4       22.0  +0.52 +0.52
LiNbO3     (0 0 0 1)   (0 0 1)                       1:1       22.7  +2.11 +2.11
MgO        (1 1 1)     (0 0 1)                       1:3       22.8  +2.36 +2.36
LiF        (0 0 1)     (0 1 2)                      2:13      102.8  +1.20 +0.47
TiO2       (0 0 1)     (0 1 2)                       2:5      105.0  +2.28 +1.54
substrates that match: 13 of 29, the first 6 shown
```

```
S4: P-1, a b c 4.956 8.282 8.609, angles 77.7 84.9 79.9, from DFT
substrate  face        film plane  cells, film:substrate  area (Å²)  film's strains (%)
Au         (1 1 1)     (0 1 -1)                      1:9       65.6  +2.12 -0.04
Cu         (1 1 1)     (0 1 -1)                     1:12       65.9  +2.33 +0.17
substrates that match: 2 of 29
```

```
F1: P-1, a b c 4.951 5.906 8.188, angles 74.5 80.6 73.6, from DFT, at this ordering's positions with shared sites taken as one
substrate  face        film plane  cells, film:substrate  area (Å²)  film's strains (%)
Au         (1 1 1)     (0 1 1)                       1:6       43.7  +2.76 -1.37
Cu         (1 1 1)     (0 1 1)                       1:8       43.9  +2.97 -1.17
ZnO        (0 0 0 1)   (0 0 1)                       2:6       54.2  -1.24 -2.14
Pt         (1 1 1)     (0 1 1)                      2:13       86.9  +2.41 -1.71
NaCl       (0 0 1)     (1 0 0)                       2:6       92.4  +1.00 -1.79
MgO        (1 1 1)     (1 0 1)                      2:14      106.3  +1.86 +0.19
substrates that match: 12 of 29, the first 6 shown
```

```
F2: P1, a b c 4.955 10.578 13.171, angles 92.5 99.7 93.5, from DFT, at this ordering's positions with shared sites taken as one
substrate  face        film plane  cells, film:substrate  area (Å²)  film's strains (%)
Au         (1 1 1)     (0 1 0)                       1:9       65.6  +2.07 -0.06
Cu         (1 1 1)     (0 1 0)                      1:12       65.9  +2.28 +0.15
substrates that match: 2 of 29
```

```
S9: P-1, a b c 5.004 5.006 19.592, angles 90.2 97.2 120.0, from DFT
substrate  face        film plane  cells, film:substrate  area (Å²)  film's strains (%)
Au         (1 1 1)     (0 0 1)                       1:3       21.9  +0.42 +0.36
Cu         (1 1 1)     (0 0 1)                       1:4       22.0  +0.63 +0.57
LiNbO3     (0 0 0 1)   (0 0 1)                       1:1       22.7  +2.22 +2.16
MgO        (1 1 1)     (0 0 1)                       1:3       22.8  +2.46 +2.41
substrates that match: 4 of 29
```

```
S5: P-1, a b c 5.763 6.424 7.607, angles 108.4 100.4 102.8, from DFT
substrate  face        film plane  cells, film:substrate  area (Å²)  film's strains (%)
Au         (1 1 1)     (0 1 0)                       1:6       43.7  +1.17 +0.27
LiF        (0 0 1)     (0 0 1)                       2:9       71.2  +0.70 -2.12
MgAl2O4    (1 1 1)     (0 1 0)                       2:3       84.5  -0.58 -1.46
InP        (0 0 1)     (0 1 0)                       2:5       86.6  +2.20 -1.70
KTaO3      (1 1 0)     (0 1 -1)                      2:4       89.7  +2.44 -2.35
MgO        (1 1 0)     (0 0 1)                       2:6       74.4  +2.75 +0.22
substrates that match: 10 of 29, the first 6 shown
```

```
S7: P1, a b c 8.260 9.577 9.944, angles 116.0 100.4 96.1, from the potential
substrates that match: 0 of 29
```

Those substrates' conventional cells, in Å, as relaxed in r²SCAN+rVV10:
```
Au       Fm-3m     4.103 4.103 4.103
Cu       Fm-3m     3.561 3.561 3.561
LiNbO3   R3c       5.115 5.115 13.844
MgO      Fm-3m     4.187 4.187 4.187
Al2O3    R-3c      4.750 4.750 12.962
LiF      Fm-3m     3.977 3.977 3.977
TiO2     P4_2/mnm  4.583 4.583 2.951
ZnO      P6_3mc    3.231 3.231 5.201
Pt       Fm-3m     3.929 3.929 3.929
NaCl     Fm-3m     5.551 5.551 5.551
MgAl2O4  Fd-3m     8.064 8.064 8.064
InP      F-43m     5.887 5.887 5.887
KTaO3    Pm-3m     3.982 3.982 3.982
```
